# Thermal conductivity of the lattice: Sr6Eu3Mn2CoCl24, polymorph S943

The nominal charges in Sr6Eu3Mn2CoCl24 are Sr +2, Eu +2, Mn +2, Co +2 and Cl -1.

The phonons here are calculated in the learned interatomic potential that was used for the structure search.

Phonons carry heat in two ways. Each mode travels as a particle until it is scattered, which gives κ = Σ c·v·v·τ/V from its heat capacity c, group velocity v and lifetime τ. Where branches lie closer together than their widths, heat also passes between them like a wave. That second part, the coherence, comes from the terms of the Green–Kubo formula that join two different branches at one wave vector, each weighted by a Lorentzian of their difference in frequency with the sum of their widths. It is negligible in simple crystals, but its share grows with temperature, and it can dominate in large or soft cells. Both need the modes' widths, and so the cubic part of the energy.

Polymorph S943's values are those of ordering S943 (P1, 36 atoms) alone. It stands for 100% of the weight at 300 K, which is its own and that of any other orderings that weren't calculated and are assigned to it. It is periodic, so disorder among the sites isn't included.

## Polymorph S943

The structure (36 atoms in the primitive cell) is at rest in the potential, and its harmonic constants come from a supercell of 1728 atoms.

### How anharmonic it is

Six supercells were drawn at each temperature from the harmonic phonons' own distribution of displacements, with zero-point motion and without modes under 0.3 THz. The measure is the rms of the force that the harmonic constants miss, over the rms of the whole force. The test's supercell is smaller than the phonons', and has harmonic constants of its own. Perturbation theory is taken here to be rough where that passes 0.4.

| T (K) | All atoms | Cl | Mn | Co | Sr | Eu |
| --- | --- | --- | --- | --- | --- | --- |
| 100 | 0.220 | 0.204 | 0.249 | 0.291 | 0.224 | 0.254 |
| 300 | 0.363 | 0.337 | 0.399 | 0.355 | 0.396 | 0.428 |
| 600 | 0.520 | 0.497 | 0.655 | 0.496 | 0.537 | 0.525 |

### Third-order force constants

Each atom of the primitive cell was moved by ±0.03 Å along each axis, together with each atom within 6.31 Å of it, in a supercell of 108 atoms. That took 54,648 supercells. From the force F on a third atom, Φ = −[F(+,+) − F(+,−) − F(−,+) + F(−,−)]/(4h²), where h is the step. The constants were kept for the 32,700 ordered sets of three atoms, the first in the primitive cell, that all lie within that range of one another. They should not depend on the order of the three, and averaging over the orders changed them by 2.41%. They should also sum to zero over any one atom, since moving the whole crystal costs nothing. The cut-off breaks that rule slightly, and restoring it changed them by 1.39%.

### Widths

A mode decays into two others, or merges with one, at a rate given by the golden rule, and its width is that rate over 2π. The sum runs over a mesh of 144 wave vectors, of which 76 are distinct, with tetrahedra for the conservation of energy. Natural isotopes add a width that doesn't depend on temperature. Widths here are full widths in THz, and a lifetime is τ = 1/(2π × width). These are the optical modes at Γ. The rule fails for a mode that is wider than its frequency, and overstates the isotopes' width in a flat branch. No separate long-range electric term is added to the phonons, so the splitting of longitudinal from transverse optical modes is missing at Γ and rough near it.

| Mode | THz | Width at 100 K | 300 K | 600 K | From isotopes | Lifetime at 300 K (ps) |
| --- | --- | --- | --- | --- | --- | --- |
| 4 | 0.81 | 0.1048 | 0.3424 | 0.6908 | 0.0000 | 0.465 |
| 5 | 1.00 | 0.0624 | 0.2066 | 0.4176 | 0.0000 | 0.770 |
| 6 | 1.34 | 0.0386 | 0.1308 | 0.2650 | 0.0000 | 1.22 |
| 7 | 1.47 | 0.0536 | 0.1749 | 0.3530 | 0.0001 | 0.909 |
| 8 | 1.49 | 0.0836 | 0.2738 | 0.5529 | 0.0001 | 0.581 |
| 9 | 1.53 | 0.0535 | 0.1776 | 0.3592 | 0.0001 | 0.895 |
| 10 | 1.56 | 0.0410 | 0.1389 | 0.2816 | 0.0001 | 1.14 |
| 11 | 1.63 | 0.0677 | 0.2213 | 0.4466 | 0.0002 | 0.719 |
| 12 | 1.68 | 0.0534 | 0.1760 | 0.3556 | 0.0001 | 0.904 |
| 13 | 1.74 | 0.0550 | 0.1817 | 0.3672 | 0.0002 | 0.875 |
| 14 | 1.89 | 0.0748 | 0.2470 | 0.4991 | 0.0007 | 0.643 |
| 15 | 1.93 | 0.0550 | 0.1813 | 0.3664 | 0.0001 | 0.877 |
| 16 | 2.01 | 0.0669 | 0.2163 | 0.4362 | 0.0006 | 0.734 |
| 17 | 2.04 | 0.0622 | 0.2051 | 0.4145 | 0.0002 | 0.775 |
| 18 | 2.12 | 0.0569 | 0.1888 | 0.3817 | 0.0002 | 0.842 |
| 19 | 2.17 | 0.0679 | 0.2246 | 0.4540 | 0.0004 | 0.707 |
| 20 | 2.23 | 0.1097 | 0.3501 | 0.7052 | 0.0005 | 0.454 |
| 21 | 2.32 | 0.0918 | 0.2955 | 0.5956 | 0.0008 | 0.537 |
| 22 | 2.38 | 0.0647 | 0.2141 | 0.4329 | 0.0010 | 0.740 |
| 23 | 2.44 | 0.0749 | 0.2481 | 0.5017 | 0.0019 | 0.637 |
| 24 | 2.47 | 0.0670 | 0.2214 | 0.4475 | 0.0007 | 0.717 |
| 25 | 2.54 | 0.0617 | 0.1999 | 0.4032 | 0.0007 | 0.794 |
| 26 | 2.64 | 0.0610 | 0.2028 | 0.4103 | 0.0008 | 0.781 |
| 27 | 2.66 | 0.0904 | 0.2940 | 0.5936 | 0.0016 | 0.538 |
| 28 | 2.70 | 0.0844 | 0.2760 | 0.5574 | 0.0012 | 0.574 |
| 29 | 2.83 | 0.0712 | 0.2294 | 0.4627 | 0.0008 | 0.691 |
| 30 | 2.90 | 0.0957 | 0.3102 | 0.6260 | 0.0018 | 0.510 |
| 31 | 2.94 | 0.0749 | 0.2482 | 0.5020 | 0.0010 | 0.639 |
| 32 | 3.09 | 0.0864 | 0.2809 | 0.5671 | 0.0045 | 0.558 |
| 33 | 3.11 | 0.0762 | 0.2440 | 0.4918 | 0.0013 | 0.649 |
| 34 | 3.14 | 0.0912 | 0.2912 | 0.5869 | 0.0031 | 0.541 |
| 35 | 3.20 | 0.1079 | 0.3409 | 0.6862 | 0.0029 | 0.463 |
| 36 | 3.24 | 0.0670 | 0.2216 | 0.4481 | 0.0014 | 0.714 |
| 37 | 3.27 | 0.0930 | 0.2913 | 0.5858 | 0.0032 | 0.540 |
| 38 | 3.29 | 0.0714 | 0.2297 | 0.4634 | 0.0029 | 0.684 |
| 39 | 3.33 | 0.0843 | 0.2716 | 0.5478 | 0.0037 | 0.578 |
| 40 | 3.42 | 0.0838 | 0.2700 | 0.5446 | 0.0021 | 0.585 |
| 41 | 3.46 | 0.0861 | 0.2773 | 0.5595 | 0.0059 | 0.562 |
| 42 | 3.54 | 0.1078 | 0.3418 | 0.6884 | 0.0025 | 0.462 |
| 43 | 3.60 | 0.0771 | 0.2492 | 0.5028 | 0.0006 | 0.637 |
| 44 | 3.62 | 0.0830 | 0.2646 | 0.5334 | 0.0038 | 0.593 |
| 45 | 3.66 | 0.1038 | 0.3323 | 0.6697 | 0.0030 | 0.475 |
| 46 | 3.71 | 0.1169 | 0.3653 | 0.7344 | 0.0029 | 0.432 |
| 47 | 3.73 | 0.1026 | 0.3270 | 0.6589 | 0.0050 | 0.479 |
| 48 | 3.78 | 0.1060 | 0.3294 | 0.6619 | 0.0044 | 0.477 |
| 49 | 3.86 | 0.1093 | 0.3482 | 0.7018 | 0.0021 | 0.454 |
| 50 | 3.87 | 0.1098 | 0.3422 | 0.6880 | 0.0037 | 0.460 |
| 51 | 3.93 | 0.1035 | 0.3213 | 0.6455 | 0.0054 | 0.487 |
| 52 | 4.07 | 0.0984 | 0.3081 | 0.6197 | 0.0036 | 0.511 |
| 53 | 4.13 | 0.0791 | 0.2471 | 0.4971 | 0.0064 | 0.628 |
| 54 | 4.15 | 0.0752 | 0.2398 | 0.4836 | 0.0036 | 0.654 |
| 55 | 4.28 | 0.0982 | 0.3066 | 0.6167 | 0.0051 | 0.511 |
| 56 | 4.34 | 0.1157 | 0.3480 | 0.6968 | 0.0036 | 0.453 |
| 57 | 4.37 | 0.1023 | 0.3089 | 0.6189 | 0.0032 | 0.510 |
| 58 | 4.43 | 0.0920 | 0.2837 | 0.5698 | 0.0064 | 0.548 |
| 59 | 4.47 | 0.1186 | 0.3580 | 0.7173 | 0.0056 | 0.438 |
| 60 | 4.48 | 0.0758 | 0.2356 | 0.4737 | 0.0075 | 0.655 |
| 61 | 4.57 | 0.1243 | 0.3776 | 0.7572 | 0.0073 | 0.413 |
| 62 | 4.60 | 0.0838 | 0.2563 | 0.5142 | 0.0052 | 0.609 |
| 63 | 4.66 | 0.0992 | 0.3050 | 0.6123 | 0.0058 | 0.512 |
| 64 | 4.74 | 0.1029 | 0.3090 | 0.6189 | 0.0075 | 0.503 |
| 65 | 4.78 | 0.0875 | 0.2640 | 0.5289 | 0.0039 | 0.594 |
| 66 | 4.89 | 0.1054 | 0.3120 | 0.6239 | 0.0036 | 0.504 |
| 67 | 4.93 | 0.1045 | 0.3118 | 0.6241 | 0.0071 | 0.499 |
| 68 | 4.95 | 0.1022 | 0.3042 | 0.6086 | 0.0027 | 0.519 |
| 69 | 5.01 | 0.1224 | 0.3677 | 0.7363 | 0.0038 | 0.428 |
| 70 | 5.09 | 0.1027 | 0.3039 | 0.6078 | 0.0053 | 0.515 |
| 71 | 5.18 | 0.1334 | 0.3906 | 0.7801 | 0.0065 | 0.401 |
| 72 | 5.23 | 0.1254 | 0.3749 | 0.7505 | 0.0053 | 0.419 |
| 73 | 5.28 | 0.0976 | 0.2903 | 0.5810 | 0.0179 | 0.516 |
| 74 | 5.32 | 0.1102 | 0.3288 | 0.6584 | 0.0042 | 0.478 |
| 75 | 5.34 | 0.1181 | 0.3432 | 0.6848 | 0.0116 | 0.449 |
| 76 | 5.44 | 0.0999 | 0.2938 | 0.5871 | 0.0068 | 0.529 |
| 77 | 5.47 | 0.0991 | 0.2882 | 0.5750 | 0.0162 | 0.523 |
| 78 | 5.55 | 0.1075 | 0.3078 | 0.6135 | 0.0029 | 0.512 |
| 79 | 5.57 | 0.1136 | 0.3290 | 0.6561 | 0.0047 | 0.477 |
| 80 | 5.75 | 0.1112 | 0.3160 | 0.6289 | 0.0082 | 0.491 |
| 81 | 5.84 | 0.1280 | 0.3636 | 0.7237 | 0.0167 | 0.419 |
| 82 | 5.87 | 0.1445 | 0.4020 | 0.7982 | 0.0134 | 0.383 |
| 83 | 5.99 | 0.1083 | 0.2999 | 0.5952 | 0.0365 | 0.473 |
| 84 | 6.02 | 0.1183 | 0.3320 | 0.6600 | 0.0113 | 0.464 |
| 85 | 6.05 | 0.1106 | 0.3087 | 0.6131 | 0.0181 | 0.487 |
| 86 | 6.12 | 0.1140 | 0.3198 | 0.6356 | 0.0100 | 0.483 |
| 87 | 6.17 | 0.1149 | 0.3184 | 0.6320 | 0.0206 | 0.469 |
| 88 | 6.29 | 0.1251 | 0.3385 | 0.6700 | 0.0052 | 0.463 |
| 89 | 6.37 | 0.0975 | 0.2693 | 0.5343 | 0.0061 | 0.578 |
| 90 | 6.50 | 0.1351 | 0.3677 | 0.7284 | 0.0045 | 0.428 |
| 91 | 6.53 | 0.1116 | 0.3029 | 0.5996 | 0.0383 | 0.467 |
| 92 | 6.56 | 0.1127 | 0.3086 | 0.6116 | 0.0155 | 0.491 |
| 93 | 6.62 | 0.0952 | 0.2545 | 0.5028 | 0.0111 | 0.599 |
| 94 | 6.67 | 0.1156 | 0.3142 | 0.6222 | 0.0279 | 0.465 |
| 95 | 6.79 | 0.1366 | 0.3697 | 0.7318 | 0.0185 | 0.410 |
| 96 | 6.84 | 0.1355 | 0.3705 | 0.7344 | 0.0249 | 0.402 |
| 97 | 6.94 | 0.1114 | 0.2971 | 0.5871 | 0.0279 | 0.490 |
| 98 | 7.02 | 0.1149 | 0.3113 | 0.6163 | 0.0156 | 0.487 |
| 99 | 7.13 | 0.1536 | 0.4312 | 0.8572 | 0.0096 | 0.361 |
| 100 | 7.19 | 0.1510 | 0.3998 | 0.7892 | 0.0148 | 0.384 |
| 101 | 7.32 | 0.1186 | 0.3148 | 0.6217 | 0.0159 | 0.481 |
| 102 | 7.40 | 0.1467 | 0.3848 | 0.7586 | 0.0345 | 0.380 |
| 103 | 7.84 | 0.1825 | 0.4908 | 0.9706 | 0.0230 | 0.310 |
| 104 | 8.10 | 0.1579 | 0.3999 | 0.7849 | 0.0455 | 0.357 |
| 105 | 8.14 | 0.1396 | 0.3522 | 0.6911 | 0.0328 | 0.413 |
| 106 | 8.38 | 0.2201 | 0.5799 | 1.1435 | 0.0286 | 0.262 |
| 107 | 8.60 | 0.1890 | 0.4673 | 0.9143 | 0.0042 | 0.338 |
| 108 | 10.07 | 0.1029 | 0.2367 | 0.4583 | 0.0000 | 0.672 |

Over the whole mesh at 300 K, with the branches numbered by frequency and the means weighted by heat capacity:

| Branch | Mean THz | Heat capacity (kJ/(m³ K)) | Mean speed (km/s) | Mean width (THz) | Particle conductivity (mW/(m K)) |
| --- | --- | --- | --- | --- | --- |
| 1 | 0.68 | 15.2 | 0.827 | 0.1668 | 13.9 |
| 2 | 0.82 | 15.2 | 0.962 | 0.0992 | 26.5 |
| 3 | 0.96 | 15.2 | 0.691 | 0.1478 | 8.6 |
| 4 | 1.07 | 15.3 | 0.661 | 0.1417 | 3.5 |
| 5 | 1.19 | 15.3 | 0.596 | 0.1464 | 3.9 |
| 6 | 1.30 | 15.3 | 0.391 | 0.1654 | 1.2 |
| 7 | 1.39 | 15.3 | 0.403 | 0.1856 | 1.0 |
| 8 | 1.46 | 15.3 | 0.379 | 0.1868 | 0.8 |
| 9 | 1.54 | 15.2 | 0.338 | 0.1753 | 0.7 |
| 10 | 1.61 | 15.2 | 0.311 | 0.1683 | 0.7 |
| 11 | 1.67 | 15.2 | 0.346 | 0.1683 | 0.7 |
| 12 | 1.75 | 15.2 | 0.363 | 0.1808 | 0.7 |
| 13 | 1.82 | 15.2 | 0.324 | 0.1861 | 0.6 |
| 14 | 1.89 | 15.2 | 0.271 | 0.1943 | 0.4 |
| 15 | 1.94 | 15.2 | 0.286 | 0.1910 | 0.4 |
| 16 | 2.00 | 15.2 | 0.287 | 0.2023 | 0.4 |
| 17 | 2.07 | 15.2 | 0.313 | 0.2139 | 0.5 |
| 18 | 2.13 | 15.2 | 0.269 | 0.2176 | 0.3 |
| 19 | 2.19 | 15.2 | 0.288 | 0.2297 | 0.4 |
| 20 | 2.25 | 15.2 | 0.309 | 0.2261 | 0.4 |
| 21 | 2.32 | 15.1 | 0.305 | 0.2316 | 0.4 |
| 22 | 2.38 | 15.1 | 0.281 | 0.2266 | 0.4 |
| 23 | 2.45 | 15.1 | 0.300 | 0.2362 | 0.4 |
| 24 | 2.52 | 15.1 | 0.287 | 0.2294 | 0.4 |
| 25 | 2.58 | 15.1 | 0.244 | 0.2284 | 0.3 |
| 26 | 2.65 | 15.1 | 0.252 | 0.2270 | 0.3 |
| 27 | 2.71 | 15.1 | 0.266 | 0.2358 | 0.3 |
| 28 | 2.77 | 15.1 | 0.290 | 0.2557 | 0.3 |
| 29 | 2.85 | 15.1 | 0.296 | 0.2539 | 0.3 |
| 30 | 2.91 | 15.0 | 0.284 | 0.2679 | 0.3 |
| 31 | 2.98 | 15.0 | 0.268 | 0.2810 | 0.3 |
| 32 | 3.04 | 15.0 | 0.266 | 0.2922 | 0.2 |
| 33 | 3.09 | 15.0 | 0.200 | 0.2928 | 0.1 |
| 34 | 3.15 | 15.0 | 0.243 | 0.2799 | 0.2 |
| 35 | 3.20 | 15.0 | 0.244 | 0.2819 | 0.2 |
| 36 | 3.26 | 15.0 | 0.261 | 0.2753 | 0.2 |
| 37 | 3.30 | 15.0 | 0.265 | 0.2913 | 0.2 |
| 38 | 3.35 | 15.0 | 0.215 | 0.2871 | 0.2 |
| 39 | 3.39 | 15.0 | 0.263 | 0.2791 | 0.3 |
| 40 | 3.44 | 14.9 | 0.255 | 0.2761 | 0.2 |
| 41 | 3.48 | 14.9 | 0.250 | 0.2856 | 0.2 |
| 42 | 3.52 | 14.9 | 0.264 | 0.2895 | 0.2 |
| 43 | 3.57 | 14.9 | 0.213 | 0.2802 | 0.2 |
| 44 | 3.62 | 14.9 | 0.260 | 0.2884 | 0.2 |
| 45 | 3.68 | 14.9 | 0.239 | 0.2980 | 0.2 |
| 46 | 3.73 | 14.9 | 0.217 | 0.2965 | 0.2 |
| 47 | 3.78 | 14.9 | 0.267 | 0.3024 | 0.2 |
| 48 | 3.83 | 14.9 | 0.231 | 0.2930 | 0.2 |
| 49 | 3.89 | 14.8 | 0.253 | 0.2947 | 0.2 |
| 50 | 3.94 | 14.8 | 0.241 | 0.3021 | 0.2 |
| 51 | 4.00 | 14.8 | 0.263 | 0.2983 | 0.2 |
| 52 | 4.06 | 14.8 | 0.247 | 0.3090 | 0.2 |
| 53 | 4.11 | 14.8 | 0.256 | 0.3110 | 0.2 |
| 54 | 4.17 | 14.8 | 0.285 | 0.3015 | 0.3 |
| 55 | 4.23 | 14.8 | 0.282 | 0.3079 | 0.3 |
| 56 | 4.29 | 14.7 | 0.251 | 0.3038 | 0.2 |
| 57 | 4.35 | 14.7 | 0.256 | 0.3182 | 0.2 |
| 58 | 4.41 | 14.7 | 0.249 | 0.3015 | 0.2 |
| 59 | 4.46 | 14.7 | 0.270 | 0.3006 | 0.2 |
| 60 | 4.51 | 14.7 | 0.244 | 0.3023 | 0.2 |
| 61 | 4.55 | 14.7 | 0.260 | 0.3088 | 0.2 |
| 62 | 4.61 | 14.6 | 0.245 | 0.3118 | 0.2 |
| 63 | 4.67 | 14.6 | 0.250 | 0.3216 | 0.2 |
| 64 | 4.73 | 14.6 | 0.251 | 0.3163 | 0.2 |
| 65 | 4.79 | 14.6 | 0.237 | 0.3307 | 0.2 |
| 66 | 4.84 | 14.6 | 0.233 | 0.3382 | 0.2 |
| 67 | 4.91 | 14.6 | 0.216 | 0.3413 | 0.1 |
| 68 | 4.98 | 14.5 | 0.199 | 0.3303 | 0.1 |
| 69 | 5.04 | 14.5 | 0.233 | 0.3347 | 0.2 |
| 70 | 5.12 | 14.5 | 0.268 | 0.3481 | 0.2 |
| 71 | 5.17 | 14.5 | 0.267 | 0.3530 | 0.2 |
| 72 | 5.23 | 14.5 | 0.267 | 0.3459 | 0.2 |
| 73 | 5.29 | 14.4 | 0.168 | 0.3431 | 0.1 |
| 74 | 5.35 | 14.4 | 0.172 | 0.3365 | 0.1 |
| 75 | 5.40 | 14.4 | 0.236 | 0.3381 | 0.2 |
| 76 | 5.47 | 14.4 | 0.192 | 0.3301 | 0.1 |
| 77 | 5.53 | 14.4 | 0.222 | 0.3240 | 0.2 |
| 78 | 5.62 | 14.3 | 0.282 | 0.3318 | 0.2 |
| 79 | 5.70 | 14.3 | 0.313 | 0.3414 | 0.4 |
| 80 | 5.77 | 14.3 | 0.238 | 0.3447 | 0.2 |
| 81 | 5.85 | 14.3 | 0.230 | 0.3392 | 0.1 |
| 82 | 5.92 | 14.2 | 0.199 | 0.3433 | 0.1 |
| 83 | 5.98 | 14.2 | 0.167 | 0.3444 | 0.1 |
| 84 | 6.04 | 14.2 | 0.193 | 0.3433 | 0.1 |
| 85 | 6.10 | 14.2 | 0.207 | 0.3572 | 0.1 |
| 86 | 6.16 | 14.1 | 0.233 | 0.3349 | 0.2 |
| 87 | 6.24 | 14.1 | 0.224 | 0.3493 | 0.1 |
| 88 | 6.32 | 14.1 | 0.244 | 0.3338 | 0.2 |
| 89 | 6.40 | 14.1 | 0.210 | 0.3450 | 0.1 |
| 90 | 6.46 | 14.0 | 0.181 | 0.3430 | 0.1 |
| 91 | 6.52 | 14.0 | 0.200 | 0.3285 | 0.1 |
| 92 | 6.58 | 14.0 | 0.204 | 0.3310 | 0.1 |
| 93 | 6.66 | 14.0 | 0.217 | 0.3466 | 0.1 |
| 94 | 6.74 | 13.9 | 0.221 | 0.3415 | 0.1 |
| 95 | 6.81 | 13.9 | 0.214 | 0.3699 | 0.1 |
| 96 | 6.89 | 13.9 | 0.266 | 0.3710 | 0.2 |
| 97 | 6.97 | 13.8 | 0.241 | 0.3833 | 0.2 |
| 98 | 7.04 | 13.8 | 0.300 | 0.4175 | 0.2 |
| 99 | 7.12 | 13.8 | 0.332 | 0.3757 | 0.3 |
| 100 | 7.21 | 13.7 | 0.323 | 0.3607 | 0.3 |
| 101 | 7.31 | 13.7 | 0.334 | 0.3463 | 0.3 |
| 102 | 7.45 | 13.6 | 0.284 | 0.4000 | 0.2 |
| 103 | 7.84 | 13.5 | 0.443 | 0.5546 | 0.3 |
| 104 | 8.09 | 13.4 | 0.319 | 0.4435 | 0.2 |
| 105 | 8.24 | 13.3 | 0.289 | 0.5605 | 0.2 |
| 106 | 8.43 | 13.2 | 0.278 | 0.4856 | 0.2 |
| 107 | 8.83 | 13.0 | 0.642 | 0.5747 | 0.7 |
| 108 | 10.18 | 12.3 | 0.361 | 0.4703 | 0.2 |

The heat capacity comes to 1.58 MJ/(m³ K), and the last column to 0.0846 W/(m K). The mean mode moves at 0.29 km/s and has a width of 0.30 THz, against a mean spacing between branches of 10.29/108 = 0.095 THz. Weighted by the particle conductivity, the median speed is 1.33 km/s, the median lifetime 1.9 ps and the median mean free path 2.5 nm.

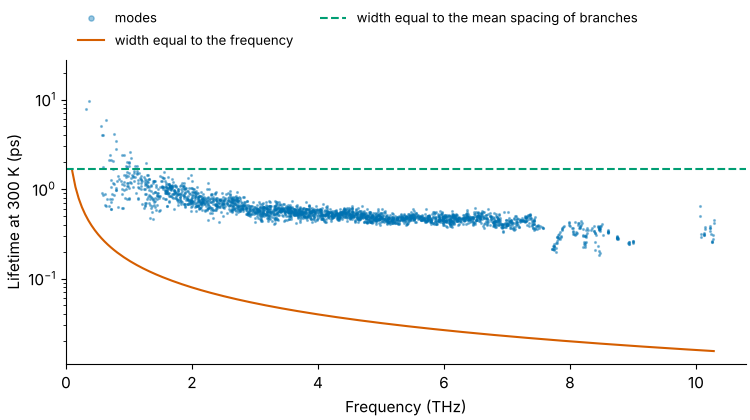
The lifetimes at 300 K of 2,500 modes of S943, picked at random from the mesh's distinct wave vectors. Modes below the dashed line overlap their neighbours, as do some above it where branches crowd. Below the solid line a mode would hardly oscillate, and none of those drawn lies there.

### The conductivity

Conductivities are in W/(m K). x, y and z are the Cartesian axes in which the conventional cell's unit vectors are a = (1.000, 0.001, 0.000), b = (−0.463, 0.886, −0.002), c = (−0.005, −0.112, 0.994).

| T (K) | xx | yy | zz | yz | xz | xy | Mean as particles | Mean between branches | Mean in total | Width ÷ frequency, capped at 100%, mean by heat capacity |
| --- | --- | --- | --- | --- | --- | --- | --- | --- | --- | --- |
| 50 | 0.629 | 0.679 | 0.647 | 0.061 | 0.016 | 0.023 | 0.563 | 0.088 | 0.652 | 1.3% |
| 100 | 0.475 | 0.470 | 0.462 | 0.031 | 0.008 | 0.012 | 0.254 | 0.215 | 0.469 | 2.7% |
| 150 | 0.457 | 0.435 | 0.434 | 0.025 | 0.006 | 0.009 | 0.168 | 0.274 | 0.442 | 4.0% |
| 200 | 0.449 | 0.420 | 0.422 | 0.022 | 0.004 | 0.008 | 0.126 | 0.304 | 0.430 | 5.3% |
| 300 | 0.435 | 0.404 | 0.409 | 0.019 | 0.002 | 0.007 | 0.085 | 0.331 | 0.416 | 7.8% |
| 400 | 0.425 | 0.394 | 0.400 | 0.018 | 0.001 | 0.007 | 0.064 | 0.343 | 0.407 | 10.4% |
| 500 | 0.417 | 0.388 | 0.393 | 0.016 | 0.000 | 0.006 | 0.051 | 0.348 | 0.399 | 13.0% |
| 600 | 0.410 | 0.383 | 0.387 | 0.015 | 0.000 | 0.006 | 0.043 | 0.351 | 0.393 | 15.6% |
| 750 | 0.400 | 0.376 | 0.379 | 0.014 | −0.001 | 0.005 | 0.034 | 0.351 | 0.385 | 19.5% |
| 900 | 0.391 | 0.370 | 0.371 | 0.013 | −0.001 | 0.005 | 0.028 | 0.349 | 0.377 | 23.3% |

At 300 K the principal values are 0.386, 0.423 and 0.439, and the terms between branches give 80% of the mean. From 300 to 600 K the mean goes as T to the power −0.08, where particles with a classical heat capacity would give −1. The value at 50 K hangs on few modes, and is the least sure.

With the heat capacity C, the mean conductivity gives the diffusivity κ/C, which sets how fast a change of temperature spreads, and the effusivity √(κC), which sets how much heat a surface takes up.

| T (K) | κ (W/(m K)) | C (MJ/(m³ K)) | Diffusivity (mm²/s) | Effusivity (W √s/(m² K)) |
| --- | --- | --- | --- | --- |
| 100 | 0.469 | 1.15 | 0.407 | 730 |
| 300 | 0.416 | 1.58 | 0.264 | 810 |
| 600 | 0.393 | 1.63 | 0.240 | 800 |

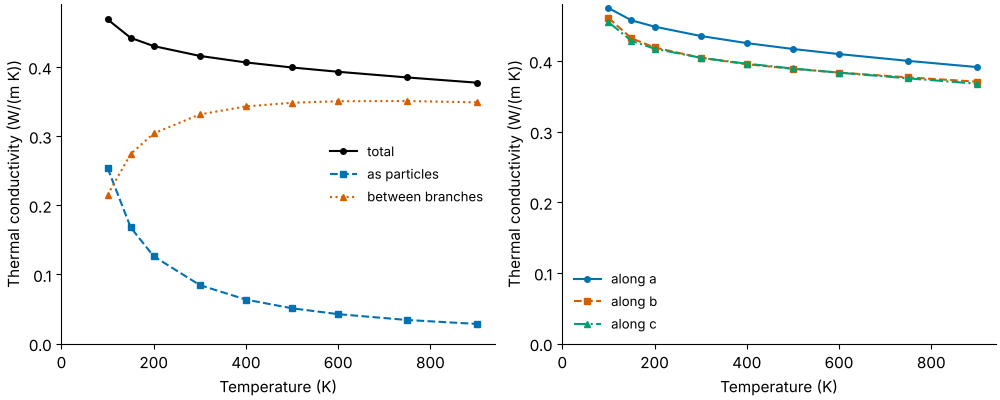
The lattice's thermal conductivity of S943, from the first run (on a mesh, with Lorentzian lines), as the mean over directions with its two parts (left), and in total along the conventional cell's axes (right).

### Which phonons carry it

| Frequency (THz) | Particle conductivity at 300 K (mW/(m K)) |
| --- | --- |
| 0.00 to 0.51 | 19.3 |
| 0.51 to 1.03 | 30.8 |
| 1.03 to 1.54 | 9.6 |
| 1.54 to 2.06 | 4.6 |
| 2.06 to 2.57 | 3.1 |
| 2.57 to 3.09 | 2.4 |
| 3.09 to 3.60 | 2.3 |
| 3.60 to 4.12 | 2.0 |
| 4.12 to 4.63 | 2.0 |
| 4.63 to 5.15 | 1.4 |
| 5.15 to 5.66 | 1.3 |
| 5.66 to 6.18 | 1.1 |
| 6.18 to 6.69 | 0.9 |
| 6.69 to 7.20 | 1.2 |
| 7.20 to 7.72 | 0.7 |
| 7.72 to 8.23 | 0.6 |
| 8.23 to 8.75 | 0.5 |
| 8.75 to 9.26 | 0.6 |
| 9.26 to 9.78 | 0.0 |
| 9.78 to 10.29 | 0.2 |

| Mean free path up to (nm) | Share of the particle conductivity |
| --- | --- |
| 0.060 | 0.2% |
| 0.12 | 3.2% |
| 0.24 | 16.8% |
| 0.48 | 29.2% |
| 0.96 | 38.3% |
| 1.9 | 46.4% |
| 3.9 | 54.3% |
| 7.7 | 64.8% |
| 15 | 81.0% |

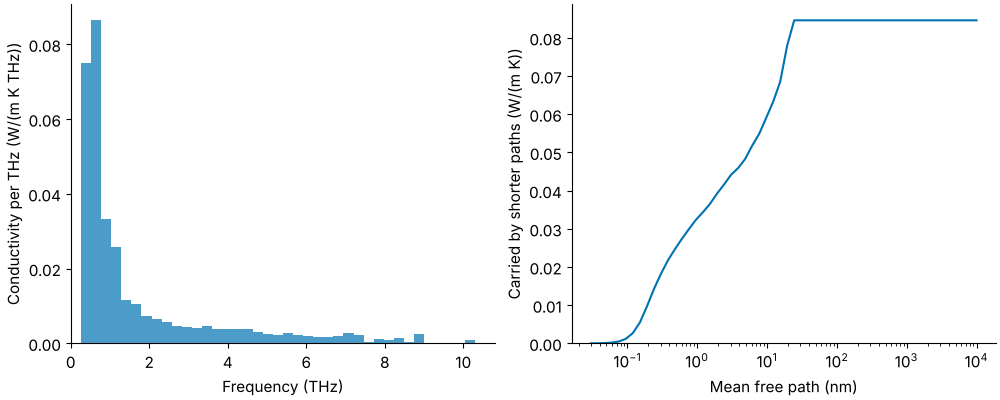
Which phonons of S943 carry the particle part of the conductivity at 300 K, by frequency (left) and accumulated over mean free path (right). Half of it comes from under 0.8 THz, and half from paths shorter than 2.5 nm.

Walls a distance L apart add a rate of about v/L to each mode. This is the mean conductivity with them, taking the terms between branches as unchanged, beside that of an isotopically pure crystal.

| T (K) | Large crystal | L = 10 nm | L = 30 nm | L = 100 nm | L = 1,000 nm | No isotopes |
| --- | --- | --- | --- | --- | --- | --- |
| 100 | 0.469 | 0.341 | 0.384 | 0.427 | 0.463 | 0.471 |
| 300 | 0.416 | 0.392 | 0.403 | 0.411 | 0.415 | 0.417 |
| 600 | 0.393 | 0.385 | 0.389 | 0.392 | 0.393 | 0.393 |

### Convergence

At 300 K, as means over directions in W/(m K):

| Run | Wave vectors | Range of the constants (Å) | As particles | Between branches | Total |
| --- | --- | --- | --- | --- | --- |
| Main | 144 | 6.31 | 0.085 | 0.331 | 0.416 |
| Coarser mesh | 60 | 6.31 | 0.072 | 0.330 | 0.402 |
| Coarser mesh and shorter range | 60 | 5.17 | 0.070 | 0.331 | 0.401 |

The runs' differences give an error bar on the mean at 300 K. Where the finer mesh gives more, what a mesh misses is taken to go as its spacing.

| Source | Arithmetic | Change (W/(m K)) |
| --- | --- | --- |
| Mesh, carried on to an endless one | (0.416 − 0.402)/(∛(144/60) − 1) | 0.041 |
| Range of the constants | 0.401 − 0.402 | −0.001 |

The root of the sum of their squares is 0.041 W/(m K).

A finite mesh misses the longest sound waves, and relaxation times treat collisions that keep the crystal momentum as if they resisted the flow. Both tend to make the value too low, and leaving out four-phonon scattering and defects makes it too high.

## The polymorph's values

At 300 K the mean is 0.42 ± 0.04 W/(m K). That bar is the mean's alone, and covers the mesh and the range of the third-order constants, but those constants weren't tested against DFT for S943. It doesn't cover the harmonic supercell's size, four-phonon scattering, the shift of frequencies with temperature or defects, which may matter more.

At 300 K S943 conducts 0.435, 0.404 and 0.405 W/(m K) along its conventional axes a, b and c. Half of its particle part comes from mean free paths under 2.5 nm, and grains of 30 nm would bring the mean down to 0.403 W/(m K).

This is the lattice's part alone. If it is a metal, as in the DFT that relaxed it, the electrons carry heat too and scatter the phonons, and both are left out. The potential has no spins, so magnetic order, its heat capacity and its coupling to the lattice are left out. In S943 52% of the rms force at 600 K isn't harmonic, so its values at that temperature and above are rough. For Eu in S943 43% of the rms force isn't harmonic at 300 K, so that element's motion is rough from there. No separate long-range electric term is added to the phonons, so the splitting of longitudinal from transverse optical modes is missing at Γ and rough near it. The values are for a perfect crystal, and assume that the phase survives at each temperature.


